# Adsorption of small molecules: Ag4B2OF8, polymorph S38

The nominal charges in Ag4B2OF8 are Ag +1, B +3, O -2 and F -1.

## Set-up

The slabs are cut from polymorph S38, as DFT relaxed it. Its indices are those of the surface energies.

The adsorption energy is E = E_both − E_slab − E_molecule, which is negative where the molecule binds. It bears on how the crystal takes to air, and on its use as a sensor or a catalyst.

The face is (0 −1 0), on its best cut. It is the upper side of the (010) slab, whose other side differs and isn't searched. It is in a slab of 60 atoms whose surface cell is 6.67 by 9.38 Å at 96.7°, with one molecule in it. The sites are searched in PET-MAD, an open machine-learned potential trained on r²SCAN, with the D3 dispersion correction added. In each try the molecule is turned at random, lowered at a random place until it touches, and relaxed together with 21 of the slab's atoms. Those over 4 Å under the top are held. Water is also started split, as OH and H. A molecule counts as split if its own bonds have changed. After each try the molecule is taken away and the face relaxed again. If that lies over 0.05 eV under the clean face, the molecule has also set off a change of the face, and E_slab is the changed face's energy. A try doesn't count if it gains over 6 eV, if it only swaps an H with the slab, or if the molecule or a piece of it ends over 4.5 Å from the slab.

## The search

PET-MAD returned −323.1495 eV for the clean slab, and the following for the molecules alone.

| Molecule | Energy (eV) | Bonds (Å) |
| --- | --- | --- |
| H₂O | −15.3019 | O–H 0.96, O–H 0.96 |
| CO₂ | −24.7570 | C–O 1.16, C–O 1.16 |
| CO | −16.0395 | O–C 1.13 |
| NH₃ | −20.7768 | N–H 1.01, N–H 1.01, N–H 1.01 |

### H₂O

The contacts are the shortest distance from each of the molecule's elements to the slab, and name the molecule's atom first. The height is its mean above the face's outermost atom.

| Started | Ended | Energy (eV) | E_slab (eV) | Adsorption energy (eV) | Its bonds (Å) | Closest contacts (Å) | Height (Å) | Face's largest move (Å) | Counts |
| --- | --- | --- | --- | --- | --- | --- | --- | --- | --- |
| split | whole | −339.4224 | −323.1495 | −0.971 | O–H 0.97, O–H 1.00 | H–F 1.53, O–Ag 2.14 | 0.43 | 0.70 | yes |
| whole | whole | −339.4199 | −323.1495 | −0.968 | O–H 0.97, O–H 1.00 | H–F 1.53, O–Ag 2.13 | 0.40 | 0.74 | yes |
| whole | whole | −339.2402 | −323.1495 | −0.789 | O–H 0.96, O–H 1.00 | H–F 1.56, O–Ag 2.23 | 0.80 | 0.88 | yes |
| whole | whole | −339.2019 | −323.1495 | −0.750 | O–H 0.96, O–H 0.97 | H–F 1.86, O–Ag 2.36 | 0.55 | 0.66 | yes |
| split | whole | −339.1956 | −323.1495 | −0.744 | O–H 0.96, O–H 0.97 | H–F 1.83, O–Ag 2.43 | 0.47 | 0.63 | yes |
| split | whole | −339.1955 | −323.1495 | −0.744 | O–H 0.96, O–H 0.97 | H–F 1.83, O–Ag 2.43 | 0.48 | 0.62 | yes |
| split | whole | −339.1948 | −323.1495 | −0.743 | O–H 0.96, O–H 0.97 | H–F 1.86, O–Ag 2.42 | 0.48 | 0.67 | yes |
| whole | whole | −339.1945 | −323.1495 | −0.743 | O–H 0.96, O–H 0.97 | H–F 1.86, O–Ag 2.43 | 0.49 | 0.70 | yes |
| whole | whole | −339.1931 | −323.1495 | −0.742 | O–H 0.96, O–H 0.97 | H–F 1.79, O–Ag 2.41 | 0.50 | 0.58 | yes |
| whole | whole | −339.1927 | −323.1495 | −0.741 | O–H 0.96, O–H 0.97 | H–F 1.79, O–Ag 2.31 | 1.28 | 0.60 | yes |
| whole | whole | −339.1873 | −323.1495 | −0.736 | O–H 0.96, O–H 0.97 | H–F 1.89, O–Ag 2.34 | 1.16 | 0.74 | yes |
| whole | whole | −339.1739 | −323.1495 | −0.722 | O–H 0.97, O–H 0.97 | H–F 1.88, O–Ag 2.22 | 0.33 | 1.72 | yes |
| split | whole | −339.0293 | −323.1495 | −0.578 | O–H 0.96, O–H 0.96 | H–F 1.86, O–Ag 2.39 | 0.78 | 0.79 | yes |
| whole | whole | −339.0037 | −323.1495 | −0.552 | O–H 0.96, O–H 0.97 | H–F 2.10, O–Ag 2.40 | 0.86 | 0.24 | yes |
| whole | whole | −339.0004 | −323.1495 | −0.549 | O–H 0.96, O–H 0.96 | H–F 2.10, O–Ag 2.42 | 0.89 | 0.30 | yes |
| whole | whole | −338.9928 | −323.1495 | −0.541 | O–H 0.96, O–H 0.96 | H–F 2.12, O–Ag 2.39 | 0.53 | 0.25 | yes |
| split | whole | −338.9928 | −323.1495 | −0.541 | O–H 0.96, O–H 0.96 | H–F 2.20, O–Ag 2.39 | 0.53 | 0.20 | yes |
| whole | whole | −338.9815 | −323.1495 | −0.530 | O–H 0.96, O–H 0.96 | H–F 1.96, O–Ag 2.40 | 0.68 | 0.35 | yes |
| whole | whole | −338.9807 | −323.1495 | −0.529 | O–H 0.96, O–H 0.97 | H–F 1.99, O–Ag 2.40 | 0.81 | 0.34 | yes |
| split | whole | −338.9600 | −323.1495 | −0.509 | O–H 0.96, O–H 0.96 | H–F 1.89, O–Ag 2.44 | 1.13 | 0.47 | yes |
| split | whole | −338.8564 | −323.1495 | −0.405 | O–H 0.96, O–H 0.96 | H–F 2.11, O–Ag 2.49 | 0.82 | 0.59 | yes |
| whole | whole | −338.6566 | −323.1495 | −0.205 | O–H 0.96, O–H 0.96 | H–F 2.05, O–F 3.01 | 2.49 | 0.40 | yes |
| split | split | −337.4059 | −323.1495 | 1.046 | O–H 0.96 | H–F 0.96, O–Ag 2.06 | 0.83 | 2.17 | yes |
| split | split | −336.8905 | −323.1495 | 1.561 | O–H 0.96 | H–F 0.99, O–Ag 2.05 | 0.33 | 1.31 | yes |
| split | split | −336.5750 | −323.1495 | 1.876 | O–H 0.97 | H–Ag 1.53, O–Ag 1.98 | 0.61 | 1.90 | yes |
| split | split | −334.9516 | −323.1495 | 3.500 | O–H 0.98 | H–Ag 1.63, O–Ag 2.11 | 1.14 | 1.03 | yes, though still falling |
| split | split | −334.6794 | −323.1495 | 3.772 | O–H 0.97 | H–Ag 1.59, O–Ag 2.02 | 0.72 | 0.64 | yes, though still falling |
| split | split | −333.9128 | −323.1495 | 4.539 | O–H 1.00 | H–Ag 1.59, O–F 2.81 | 1.21 | 0.41 | yes, though still falling |

### CO₂

| Started | Ended | Energy (eV) | E_slab (eV) | Adsorption energy (eV) | Its bonds (Å) | Closest contacts (Å) | Height (Å) | Face's largest move (Å) | Counts |
| --- | --- | --- | --- | --- | --- | --- | --- | --- | --- |
| whole | whole | −348.4966 | −323.1495 | −0.590 | C–O 1.15, C–O 1.17 | O–Ag 2.62, C–F 2.72 | 1.09 | 0.61 | yes |
| whole | whole | −348.4823 | −323.1495 | −0.576 | C–O 1.16, C–O 1.16 | O–Ag 2.46, C–F 2.79 | 1.09 | 0.56 | yes |
| whole | whole | −348.4806 | −323.1495 | −0.574 | C–O 1.16, C–O 1.16 | O–Ag 2.49, C–F 2.75 | 1.07 | 0.63 | yes |
| whole | whole | −348.4785 | −323.1495 | −0.572 | C–O 1.16, C–O 1.17 | O–Ag 2.46, C–F 2.71 | 1.49 | 0.57 | yes |
| whole | whole | −348.4768 | −323.1495 | −0.570 | C–O 1.16, C–O 1.17 | O–Ag 2.45, C–F 2.73 | 1.48 | 0.56 | yes |
| whole | whole | −348.4730 | −323.1495 | −0.566 | C–O 1.16, C–O 1.17 | O–Ag 2.47, C–F 2.82 | 1.51 | 0.60 | yes |
| whole | whole | −348.4356 | −323.1495 | −0.529 | C–O 1.16, C–O 1.16 | O–Ag 2.57, C–F 2.60 | 1.32 | 0.70 | yes |
| whole | whole | −348.4273 | −323.1495 | −0.521 | C–O 1.16, C–O 1.16 | O–Ag 2.59, C–F 2.83 | 1.39 | 0.29 | yes |
| whole | whole | −348.4211 | −323.1495 | −0.515 | C–O 1.16, C–O 1.16 | O–Ag 2.57, C–F 2.94 | 1.00 | 0.53 | yes |
| whole | whole | −348.3702 | −323.1495 | −0.464 | C–O 1.16, C–O 1.17 | O–Ag 2.52, C–F 3.14 | 1.95 | 0.54 | yes |
| whole | whole | −348.3586 | −323.1495 | −0.452 | C–O 1.15, C–O 1.17 | O–Ag 2.53, C–F 2.89 | 2.20 | 0.56 | yes |
| whole | whole | −348.3036 | −323.1495 | −0.397 | C–O 1.16, C–O 1.16 | O–Ag 2.73, C–F 2.82 | 1.88 | 0.12 | yes |
| whole | whole | −348.2771 | −323.1495 | −0.371 | C–O 1.16, C–O 1.16 | O–Ag 2.68, C–F 2.70 | 1.85 | 0.65 | yes |
| whole | whole | −348.1826 | −323.1495 | −0.276 | C–O 1.16, C–O 1.16 | C–F 2.96, O–F 3.14 | 2.85 | 0.38 | yes |

### CO

| Started | Ended | Energy (eV) | E_slab (eV) | Adsorption energy (eV) | Its bonds (Å) | Closest contacts (Å) | Height (Å) | Face's largest move (Å) | Counts |
| --- | --- | --- | --- | --- | --- | --- | --- | --- | --- |
| whole | whole | −340.1581 | −323.1495 | −0.969 | O–C 1.12 | C–Ag 2.00, O–F 2.91 | 0.88 | 0.76 | yes, though still falling |
| whole | whole | −340.1578 | −323.1495 | −0.969 | O–C 1.12 | C–Ag 2.00, O–F 2.93 | 0.84 | 0.71 | yes, though still falling |
| whole | whole | −340.1517 | −323.1495 | −0.963 | O–C 1.12 | C–Ag 2.00, O–F 3.01 | 0.87 | 0.68 | yes |
| whole | whole | −340.1352 | −323.1495 | −0.946 | O–C 1.12 | C–Ag 2.00, O–F 2.85 | 0.97 | 0.60 | yes |
| whole | whole | −340.0062 | −323.1495 | −0.817 | O–C 1.12 | C–Ag 2.05, O–Ag 3.15 | 1.36 | 0.83 | yes |
| whole | whole | −339.9884 | −323.1495 | −0.799 | O–C 1.13 | C–Ag 2.00, O–Ag 3.12 | 1.32 | 1.61 | yes, though still falling |
| whole | whole | −339.9855 | −323.1495 | −0.797 | O–C 1.13 | C–Ag 2.01, O–F 3.13 | 1.48 | 1.84 | yes |
| whole | whole | −339.7249 | −323.1495 | −0.536 | O–C 1.13 | C–Ag 2.10, O–F 3.05 | 0.67 | 0.38 | yes |
| whole | whole | −339.6910 | −323.1495 | −0.502 | O–C 1.12 | C–Ag 2.11, O–F 3.08 | 1.04 | 0.40 | yes |
| whole | whole | −339.6809 | −323.1495 | −0.492 | O–C 1.13 | C–Ag 2.16, O–Ag 2.85 | 0.77 | 0.24 | yes |
| whole | whole | −339.6617 | −323.1495 | −0.473 | O–C 1.13 | C–Ag 2.15, O–Ag 3.16 | 1.13 | 0.59 | yes |
| whole | whole | −339.6542 | −323.1495 | −0.465 | O–C 1.12 | C–Ag 2.12, O–F 3.12 | 1.15 | 0.29 | yes |
| whole | whole | −339.6289 | −323.1495 | −0.440 | O–C 1.13 | C–Ag 2.20, O–Ag 2.85 | 1.46 | 0.49 | yes |
| whole | whole | −339.3256 | −323.1495 | −0.137 | O–C 1.13 | C–F 3.12, O–F 3.28 | 2.95 | 0.22 | yes |

### NH₃

| Started | Ended | Energy (eV) | E_slab (eV) | Adsorption energy (eV) | Its bonds (Å) | Closest contacts (Å) | Height (Å) | Face's largest move (Å) | Counts |
| --- | --- | --- | --- | --- | --- | --- | --- | --- | --- |
| whole | whole | −345.3573 | −323.1495 | −1.431 | N–H 1.01, N–H 1.01, N–H 1.03 | H–F 1.68, N–Ag 2.10 | 0.59 | 0.83 | yes |
| whole | whole | −345.3570 | −323.1495 | −1.431 | N–H 1.01, N–H 1.01, N–H 1.03 | H–F 1.67, N–Ag 2.10 | 0.58 | 0.81 | yes |
| whole | whole | −345.0177 | −323.1495 | −1.091 | N–H 1.01, N–H 1.02, N–H 1.02 | H–F 1.95, N–Ag 2.13 | 0.74 | 1.87 | yes |
| whole | whole | −345.0139 | −323.1495 | −1.088 | N–H 1.01, N–H 1.01, N–H 1.03 | H–F 1.69, N–Ag 2.12 | 1.06 | 1.00 | yes |
| whole | whole | −345.0117 | −323.1495 | −1.085 | N–H 1.01, N–H 1.01, N–H 1.02 | H–F 2.00, N–Ag 2.25 | 0.94 | 0.90 | yes |
| whole | whole | −344.9873 | −323.1495 | −1.061 | N–H 1.01, N–H 1.01, N–H 1.01 | N–Ag 2.24, H–F 2.29 | 1.16 | 0.97 | yes |
| whole | whole | −344.9561 | −323.1495 | −1.030 | N–H 1.01, N–H 1.01, N–H 1.01 | N–Ag 2.22, H–F 2.24 | 1.24 | 1.00 | yes |
| whole | whole | −344.8082 | −323.1495 | −0.882 | N–H 0.99, N–H 1.01, N–H 1.01 | H–F 1.90, N–Ag 2.15 | 1.21 | 1.26 | yes, though still falling |
| whole | whole | −344.7347 | −323.1495 | −0.808 | N–H 1.01, N–H 1.01, N–H 1.01 | H–F 2.12, N–Ag 2.28 | 0.92 | 0.56 | yes |
| whole | whole | −344.7246 | −323.1495 | −0.798 | N–H 1.01, N–H 1.01, N–H 1.01 | N–Ag 2.26, H–F 2.28 | 0.56 | 0.40 | yes |
| whole | whole | −344.6981 | −323.1495 | −0.772 | N–H 1.01, N–H 1.01, N–H 1.01 | N–Ag 2.29, H–F 2.34 | 1.28 | 0.44 | yes |
| whole | whole | −344.6744 | −323.1495 | −0.748 | N–H 1.01, N–H 1.01, N–H 1.01 | H–F 2.28, N–Ag 2.30 | 1.06 | 0.47 | yes |
| whole | whole | −344.6504 | −323.1495 | −0.724 | N–H 1.01, N–H 1.01, N–H 1.01 | N–Ag 2.27, H–F 2.28 | 0.99 | 0.35 | yes |
| whole | whole | −344.1019 | −323.1495 | −0.176 | N–H 1.01, N–H 1.01, N–H 1.01 | H–F 2.13, N–F 3.12 | 2.63 | 0.58 | yes |

For the most strongly bound try, NH₃, E = −345.3573 − (−323.1495) − (−20.7768) = −1.431 eV. The whole search took 12 minutes on a machine with 60 CPU cores.

## The check in DFT

These lowest tries are run as they are in r²SCAN+rVV10, with a dipole correction, a 600 eV cutoff and a 3×2×1 mesh. Forces remain, since DFT relaxes nothing here and the held atoms never moved. For the clean slab VASP printed:

```
       N       E                     dE             d eps       ncg     rms          rms(c)
DAV:   1    -0.590531044136E+03   -0.59053E+03   -0.14007E+01  3736   0.168E+01    0.314E+00
DAV:   2    -0.590442494659E+03    0.88549E-01   -0.85496E-01  4248   0.585E+00    0.181E+00
DAV:   3    -0.590427944358E+03    0.14550E-01   -0.20066E-01  4096   0.195E+00    0.838E-01
DAV:   4    -0.590425665564E+03    0.22788E-02   -0.20303E-02  4168   0.797E-01    0.327E-01
DAV:   5    -0.590424572757E+03    0.10928E-02   -0.42750E-03  4440   0.343E-01    0.724E-02
DAV:   6    -0.590425106506E+03   -0.53375E-03   -0.16200E-03  3288   0.218E-01    0.548E-02
DAV:   7    -0.590425365612E+03   -0.25911E-03   -0.97350E-05  1936   0.900E-02    0.282E-02
DAV:   8    -0.590425762825E+03   -0.39721E-03   -0.22649E-04  2240   0.766E-02    0.133E-02
DAV:   9    -0.590426028949E+03   -0.26612E-03   -0.31151E-04  2560   0.718E-02    0.135E-02
DAV:  10    -0.590426179726E+03   -0.15078E-03   -0.40864E-05  1800   0.372E-02    0.725E-03
DAV:  11    -0.590426364393E+03   -0.18467E-03   -0.60376E-05  1864   0.356E-02    0.752E-03
DAV:  12    -0.590426394554E+03   -0.30162E-04   -0.34165E-05  1992   0.365E-02
   1 F= -.59042639E+03 E0= -.59042639E+03  d E =-.351563E-14

  FREE ENERGIE OF THE ION-ELECTRON SYSTEM (eV)
  ---------------------------------------------------
  free  energy   TOTEN  =      -590.42639455 eV

  energy  without entropy=     -590.42639455  energy(sigma->0) =     -590.42639455

 dipolmoment           0.000000      0.000000      0.017146 electrons x Angstroem
```

With NH₃:

```
       N       E                     dE             d eps       ncg     rms          rms(c)
DAV:   1    -0.612148814945E+03   -0.61215E+03   -0.14163E+01  3792   0.167E+01    0.311E+00
DAV:   2    -0.612065272382E+03    0.83543E-01   -0.83618E-01  4376   0.555E+00    0.181E+00
DAV:   3    -0.612051795018E+03    0.13477E-01   -0.21075E-01  4168   0.193E+00    0.826E-01
DAV:   4    -0.612049639485E+03    0.21555E-02   -0.21848E-02  4176   0.811E-01    0.332E-01
DAV:   5    -0.612048781795E+03    0.85769E-03   -0.38843E-03  4384   0.341E-01    0.699E-02
DAV:   6    -0.612049147283E+03   -0.36549E-03   -0.16342E-03  3448   0.211E-01    0.537E-02
DAV:   7    -0.612049316118E+03   -0.16884E-03   -0.11374E-04  2080   0.793E-02    0.316E-02
DAV:   8    -0.612049614913E+03   -0.29879E-03   -0.13328E-04  2184   0.800E-02    0.114E-02
DAV:   9    -0.612049759161E+03   -0.14425E-03   -0.24018E-04  2760   0.583E-02    0.112E-02
DAV:  10    -0.612049892925E+03   -0.13376E-03   -0.38209E-05  1888   0.315E-02    0.713E-03
DAV:  11    -0.612049990297E+03   -0.97372E-04   -0.36487E-05  1912   0.270E-02    0.517E-03
DAV:  12    -0.612050026424E+03   -0.36126E-04   -0.21260E-05  1976   0.265E-02
   1 F= -.61205003E+03 E0= -.61205003E+03  d E =-.630946E-79

  FREE ENERGIE OF THE ION-ELECTRON SYSTEM (eV)
  ---------------------------------------------------
  free  energy   TOTEN  =      -612.05002642 eV

  energy  without entropy=     -612.05002642  energy(sigma->0) =     -612.05002642

 dipolmoment           0.000000      0.000000     -0.343391 electrons x Angstroem

 POSITION                                       TOTAL-FORCE (eV/Angst)
 -----------------------------------------------------------------------------------
      1.13189      5.46234     19.55680        -0.020782     -0.085234      0.032232
      1.58438      6.73014     20.50594        -0.035015      0.043649      0.116259
      1.20281      6.95291     18.89423         0.009785      0.006382      0.028646
      4.25498      5.21047      8.32750        -0.035972     -0.073086     -0.034161
      1.30369      2.11831      9.84420        -0.004512      0.006413     -0.075279
      5.02043      4.81026     10.72254        -0.015512     -0.025656     -0.122454
      2.66527      1.70564     11.87000         0.135574      0.290096     -0.339435
      0.72396      4.28274     14.59654         0.025532     -0.053004      0.122727
      5.05195      1.14390     15.69654         0.074584      0.063920      0.192961
      2.06651      3.91717     16.62162        -0.079828      0.005786      0.011155
      5.42723      0.65409     18.13266         0.040044      0.058462     -0.059026
      1.65265      6.32965     19.58214         0.016834      0.011519     -0.020827
      4.35569      4.42017      9.53261         0.015252      0.059014      0.106667
      2.02002      2.61550     10.99223        -0.014606      0.010896      0.036143
      1.37192      3.37807     15.48568        -0.001739     -0.125659     -0.064142
      5.63475      1.48509     16.94888        -0.009387      0.065331     -0.017578
      3.32530      4.59226      7.46956         0.041518      0.057264      0.099453
      5.48004      5.37112      7.67925         0.040870      0.024329     -0.013691
      0.61959      7.62004      8.49607         0.212669     -0.067821      0.156661
      4.67419      0.20507      8.35900        -0.132770     -0.013238      0.068306
      1.08881      3.13143      8.90064         0.005595     -0.025662      0.059843
      1.99839      1.05056      9.23358        -0.047061      0.033509      0.039717
      3.74376      6.51905      8.62747        -0.027125      0.087927      0.058135
      0.01878      1.60583     10.22231         0.039595     -0.015992      0.031159
     -0.31947      5.25684     10.49840        -0.033844      0.004742      0.020835
      3.88753      1.19257     11.35007        -0.116453     -0.047427      0.051382
      4.37010      5.90046     11.38800        -0.164398     -0.041537      0.031872
      5.05650      3.73447     11.64656        -0.096124      0.103232     -0.105575
      1.41556      7.00063     11.80320         0.380160     -0.032626     -0.195631
      4.69381      8.65789     12.03488        -0.174152     -0.053784      0.045663
      1.84517      0.57019     12.14792         0.008721     -0.101602      0.231969
      2.96560      2.32372     13.10489        -0.059643     -0.029087     -0.010662
      0.42095      3.66265     13.36359         0.100395     -0.049296      0.067252
      1.54748      5.41407     14.31527         0.002514      0.039081     -0.188091
      4.26404      6.65180     14.42394        -0.052661      0.054337      0.081135
      0.87118      8.30283     14.65586        -0.180324      0.028139     -0.191032
      5.00144      2.25266     14.82047         0.155462      0.002597      0.171733
      5.81231      0.13110     15.01900         0.054959     -0.073241     -0.080134
     -0.49348      4.79516     15.10989        -0.080925      0.033963      0.021646
      3.75378      0.61688     15.83364        -0.090082     -0.018744     -0.006047
      3.36285      4.39759     16.26970         0.117199      0.040738     -0.104139
      4.39851      8.59436     17.77383         0.004806     -0.067572     -0.037581
      1.36129      5.00193     17.16757        -0.028210      0.036793     -0.011645
      2.24293      2.95311     17.62901        -0.003073     -0.115418      0.041051
      5.51045      5.71839     18.11392         0.025805      0.022329     -0.048478
      1.05062      7.82595     17.47275        -0.024498      0.092500     -0.097352
      4.19537      0.89770     18.74045        -0.066389      0.024204      0.024092
      6.46339      0.92510     19.04203         0.040734      0.035591      0.010789
      5.41858      8.54683      8.04908        -0.044347     -0.002922     -0.100432
      1.24807      5.46016      8.49774         0.028568     -0.018748     -0.014694
      4.46070      2.29912      8.94086        -0.028907     -0.064466      0.048115
     -0.33392      8.20502     10.54518         0.023586     -0.029267     -0.053717
      2.68360      8.23590     10.12340         0.003740      0.036171     -0.052491
      1.92966      4.80748     11.58239         0.113155     -0.078921     -0.207046
      6.10554      1.53476     12.66616        -0.075507      0.045832     -0.055424
     -0.50685      7.04238     13.09386        -0.059004     -0.075744      0.314727
      2.79300      8.26537     13.35269         0.055922      0.057983     -0.101306
      3.96025      4.45104     13.80347         0.030876     -0.022308     -0.083999
      1.46180      1.18098     14.88250         0.008539      0.044494      0.045072
      2.70646      7.16358     16.07712         0.000285     -0.016079      0.108525
     -0.78783      7.19704     16.15697        -0.011490     -0.076831      0.100694
      5.61516      3.64003     17.43719         0.002133     -0.051298     -0.037994
      1.84443      0.66701     17.68529        -0.028118      0.044910      0.009136
      3.58978      6.09938     18.80696         0.027046     -0.019863     -0.055690
 -----------------------------------------------------------------------------------
    total drift:                               -0.017150     -0.003733      0.070407
```

For NH₃ alone:

```
  FREE ENERGIE OF THE ION-ELECTRON SYSTEM (eV)
  ---------------------------------------------------
  free  energy   TOTEN  =       -20.19720939 eV

  energy  without entropy=      -20.19720939  energy(sigma->0) =      -20.19720939
```

So E = −612.0500 − (−590.4264) − (−20.1972) = −1.426 eV, against PET-MAD's −1.431. The largest force on the molecule's atoms is 0.13 eV/Å.

With H₂O:

```
       N       E                     dE             d eps       ncg     rms          rms(c)
DAV:   1    -0.606552749648E+03   -0.60655E+03   -0.14138E+01  3808   0.167E+01    0.313E+00
DAV:   2    -0.606465461647E+03    0.87288E-01   -0.84503E-01  4376   0.555E+00    0.181E+00
DAV:   3    -0.606451655985E+03    0.13806E-01   -0.20658E-01  4096   0.193E+00    0.833E-01
DAV:   4    -0.606449420878E+03    0.22351E-02   -0.21585E-02  4232   0.808E-01    0.332E-01
DAV:   5    -0.606448494722E+03    0.92616E-03   -0.38704E-03  4464   0.340E-01    0.693E-02
DAV:   6    -0.606448945235E+03   -0.45051E-03   -0.16482E-03  3504   0.211E-01    0.544E-02
DAV:   7    -0.606449161269E+03   -0.21603E-03   -0.10907E-04  2080   0.787E-02    0.323E-02
DAV:   8    -0.606449604672E+03   -0.44340E-03   -0.16826E-04  2272   0.846E-02    0.122E-02
DAV:   9    -0.606449789980E+03   -0.18531E-03   -0.26329E-04  2768   0.590E-02    0.117E-02
DAV:  10    -0.606449948814E+03   -0.15883E-03   -0.40522E-05  1856   0.341E-02    0.694E-03
DAV:  11    -0.606450101985E+03   -0.15317E-03   -0.44018E-05  1936   0.295E-02    0.550E-03
DAV:  12    -0.606450164058E+03   -0.62072E-04   -0.24660E-05  2000   0.277E-02
   1 F= -.60645016E+03 E0= -.60645016E+03  d E =-.102929E-44

  FREE ENERGIE OF THE ION-ELECTRON SYSTEM (eV)
  ---------------------------------------------------
  free  energy   TOTEN  =      -606.45016406 eV

  energy  without entropy=     -606.45016406  energy(sigma->0) =     -606.45016406

 dipolmoment           0.000000      0.000000     -0.040563 electrons x Angstroem

 POSITION                                       TOTAL-FORCE (eV/Angst)
 -----------------------------------------------------------------------------------
      2.45516      8.37546     19.82382        -0.017691      0.015285      0.046501
      1.51124      7.55138     18.92891        -0.023127     -0.013800      0.063050
      4.25498      5.21047      8.32750        -0.036401     -0.074902     -0.031579
      1.30369      2.11831      9.84420        -0.002713      0.010395     -0.071886
      5.02043      4.81026     10.72254        -0.017882     -0.030802     -0.113874
      2.66527      1.70564     11.87000         0.139193      0.306858     -0.330224
      0.72396      4.28274     14.59654         0.024577     -0.104370      0.278659
      5.04330      1.15287     15.70952         0.092241      0.092223      0.175709
      2.11265      3.90959     16.61586        -0.071520     -0.032383      0.013426
      5.49324      0.69787     18.15592         0.087195      0.114090     -0.016789
      4.35569      4.42017      9.53261         0.014240      0.059850      0.103634
      2.02002      2.61550     10.99223        -0.016760      0.005623      0.033671
      1.36948      3.38349     15.49472         0.009991     -0.077274     -0.059836
      5.60647      1.51803     16.96537        -0.032616      0.048555     -0.058885
      2.09086      7.48177     19.74030        -0.010343      0.028574      0.060225
      3.32530      4.59226      7.46956         0.040862      0.057700      0.100240
      5.48004      5.37112      7.67925         0.040455      0.025017     -0.017083
      0.61959      7.62004      8.49607         0.211469     -0.066716      0.158741
      4.67419      0.20507      8.35900        -0.133323     -0.013657      0.069592
      1.08881      3.13143      8.90064         0.004507     -0.025814      0.059304
      1.99839      1.05056      9.23358        -0.047678      0.032019      0.039604
      3.74376      6.51905      8.62747        -0.028215      0.089736      0.059626
      0.01878      1.60583     10.22231         0.037518     -0.017268      0.031336
     -0.31947      5.25684     10.49840        -0.033054      0.007080      0.020616
      3.88753      1.19257     11.35007        -0.115372     -0.051015      0.051194
      4.37010      5.90046     11.38800        -0.163459     -0.037744      0.029834
      5.05650      3.73447     11.64656        -0.096410      0.105378     -0.109771
      1.41556      7.00063     11.80320         0.376020     -0.025716     -0.188447
      4.69381      8.65789     12.03488        -0.174714     -0.048796      0.057898
      1.84517      0.57019     12.14792         0.003529     -0.109186      0.236742
      2.96560      2.32372     13.10489        -0.071553     -0.048305     -0.018864
      0.42095      3.66265     13.36359         0.130484     -0.076568      0.058282
      1.54748      5.41407     14.31527         0.021054      0.082982     -0.213334
      4.26404      6.65180     14.42394        -0.087411      0.094706      0.016878
      0.87118      8.30283     14.65586        -0.141814      0.033392     -0.162683
      5.00144      2.25266     14.82047         0.127556     -0.083659      0.199342
      5.81764      0.13669     15.05299         0.067221     -0.062530     -0.075968
     -0.49246      4.79449     15.10620        -0.076571      0.064624      0.010540
      3.75042      0.61419     15.84107        -0.105502     -0.047625      0.007750
      3.39480      4.38787     16.21426         0.085952      0.045864     -0.071850
      4.64977      8.65863     17.82076         0.024999     -0.127717     -0.059991
      1.45219      4.98936     17.21856        -0.029002      0.048207      0.007222
      2.33059      2.91064     17.58203         0.002736     -0.067598      0.018754
      5.44606      5.71250     17.97234         0.080809      0.046631     -0.045797
      1.06332      7.81871     17.49099        -0.034177      0.044338     -0.130947
      4.22715      0.76450     18.76465        -0.065718     -0.002608     -0.005994
      6.47362      1.11465     19.06962        -0.006215      0.015728     -0.024782
      5.41858      8.54683      8.04908        -0.045168     -0.002739     -0.099077
      1.24807      5.46016      8.49774         0.027470     -0.019214     -0.013727
      4.46070      2.29912      8.94086        -0.029618     -0.062661      0.049645
     -0.33392      8.20502     10.54518         0.024851     -0.028819     -0.056600
      2.68360      8.23590     10.12340         0.003111      0.036981     -0.054151
      1.92966      4.80748     11.58239         0.115799     -0.083160     -0.202640
      6.10554      1.53476     12.66616        -0.084580      0.049300     -0.034417
     -0.50685      7.04238     13.09386        -0.069330     -0.089826      0.295045
      2.79300      8.26537     13.35269         0.070032      0.061084     -0.086444
      3.96025      4.45104     13.80347         0.056758     -0.047069     -0.140392
      1.46180      1.18098     14.88250         0.005074      0.118736     -0.003174
      2.69872      7.10017     16.07030        -0.018510      0.034936      0.120562
     -0.76579      7.18605     16.12576        -0.011329     -0.088255      0.083392
      5.64722      3.64791     17.45577         0.025869     -0.117955     -0.047706
      1.79565      0.67363     17.65742        -0.030888      0.040699      0.023405
      3.68719      6.41950     18.80068        -0.022908     -0.030835     -0.033504
 -----------------------------------------------------------------------------------
    total drift:                                0.028667     -0.027813      0.022676
```

For H₂O alone:

```
  FREE ENERGIE OF THE ION-ELECTRON SYSTEM (eV)
  ---------------------------------------------------
  free  energy   TOTEN  =       -15.06444121 eV

  energy  without entropy=      -15.06444121  energy(sigma->0) =      -15.06444121
```

So E = −606.4502 − (−590.4264) − (−15.0644) = −0.959 eV, against PET-MAD's −0.971. The largest force on the molecule's atoms is 0.07 eV/Å.

With CO₂:

```
       N       E                     dE             d eps       ncg     rms          rms(c)
DAV:   1    -0.616220012458E+03   -0.61622E+03   -0.14236E+01  3872   0.168E+01    0.318E+00
DAV:   2    -0.616126218113E+03    0.93794E-01   -0.86640E-01  4384   0.570E+00    0.182E+00
DAV:   3    -0.616112427423E+03    0.13791E-01   -0.20424E-01  4256   0.190E+00    0.856E-01
DAV:   4    -0.616110276816E+03    0.21506E-02   -0.20592E-02  4296   0.793E-01    0.332E-01
DAV:   5    -0.616109374811E+03    0.90200E-03   -0.43127E-03  4624   0.344E-01    0.754E-02
DAV:   6    -0.616109776582E+03   -0.40177E-03   -0.15991E-03  3528   0.209E-01    0.553E-02
DAV:   7    -0.616109996300E+03   -0.21972E-03   -0.91979E-05  2008   0.877E-02    0.287E-02
DAV:   8    -0.616110311863E+03   -0.31556E-03   -0.20462E-04  2368   0.704E-02    0.131E-02
DAV:   9    -0.616110480382E+03   -0.16852E-03   -0.23774E-04  2664   0.650E-02    0.124E-02
DAV:  10    -0.616110615511E+03   -0.13513E-03   -0.32462E-05  1840   0.346E-02    0.681E-03
DAV:  11    -0.616110744033E+03   -0.12852E-03   -0.54968E-05  1984   0.300E-02    0.609E-03
DAV:  12    -0.616110771677E+03   -0.27644E-04   -0.27667E-05  2064   0.331E-02
   1 F= -.61611077E+03 E0= -.61611077E+03  d E =-.134365E-10

  FREE ENERGIE OF THE ION-ELECTRON SYSTEM (eV)
  ---------------------------------------------------
  free  energy   TOTEN  =      -616.11077168 eV

  energy  without entropy=     -616.11077168  energy(sigma->0) =     -616.11077168

 dipolmoment           0.000000      0.000000     -0.139235 electrons x Angstroem

 POSITION                                       TOTAL-FORCE (eV/Angst)
 -----------------------------------------------------------------------------------
      4.25498      5.21047      8.32750        -0.035485     -0.079080     -0.028806
      1.30369      2.11831      9.84420        -0.006398      0.013046     -0.067243
      5.02043      4.81026     10.72254        -0.021732     -0.035041     -0.098883
      2.66527      1.70564     11.87000         0.145466      0.342411     -0.321635
      0.72396      4.28274     14.59654        -0.083971     -0.076696      0.253176
      5.06842      1.15223     15.70470         0.094354      0.114881      0.159364
      2.10458      3.78613     16.62632        -0.106104     -0.046128     -0.127409
      5.56349      0.71512     18.12298         0.043949      0.131407     -0.087094
      3.02067      3.16600     20.05194         0.056074      0.123589     -0.115822
      4.35569      4.42017      9.53261         0.013032      0.060870      0.097567
      2.02002      2.61550     10.99223        -0.016035     -0.004945      0.030912
      1.35815      3.36628     15.47317         0.004444     -0.108020     -0.001074
      5.67860      1.52438     16.92562        -0.018154      0.001732     -0.016439
      2.32728      2.31569     20.40603        -0.187691     -0.261152      0.091721
      3.71280      4.04269     19.71585         0.131527      0.108964     -0.017830
      3.32530      4.59226      7.46956         0.040397      0.058715      0.099525
      5.48004      5.37112      7.67925         0.040906      0.026529     -0.013533
      0.61959      7.62004      8.49607         0.213404     -0.066186      0.162197
      4.67419      0.20507      8.35900        -0.133928     -0.014724      0.069914
      1.08881      3.13143      8.90064         0.005183     -0.025268      0.059732
      1.99839      1.05056      9.23358        -0.046011      0.028698      0.039029
      3.74376      6.51905      8.62747        -0.029570      0.093194      0.060628
      0.01878      1.60583     10.22231         0.040298     -0.018361      0.027954
     -0.31947      5.25684     10.49840        -0.027300      0.011184      0.018363
      3.88753      1.19257     11.35007        -0.119268     -0.062781      0.050963
      4.37010      5.90046     11.38800        -0.166892     -0.038546      0.018984
      5.05650      3.73447     11.64656        -0.096924      0.108833     -0.121711
      1.41556      7.00063     11.80320         0.382749      0.001864     -0.150525
      4.69381      8.65789     12.03488        -0.171954     -0.054116      0.033367
      1.84517      0.57019     12.14792         0.014666     -0.140945      0.247697
      2.96560      2.32372     13.10489        -0.063048     -0.051824     -0.034585
      0.42095      3.66265     13.36359         0.054072     -0.002209     -0.011814
      1.54748      5.41407     14.31527         0.158078      0.119222     -0.200798
      4.26404      6.65180     14.42394         0.122014      0.057490     -0.060596
      0.87118      8.30283     14.65586        -0.329544     -0.044681      0.123925
      5.00144      2.25266     14.82047         0.085659     -0.010918      0.029497
      5.81351      0.12881     15.02016         0.046410     -0.081562     -0.054223
     -0.48007      4.81741     15.11148        -0.074337      0.045862      0.009351
      3.76692      0.62155     15.86736        -0.095826     -0.067198      0.013093
      3.35468      4.35184     16.24962         0.116936      0.076885     -0.048596
      4.57188      8.65061     17.79260        -0.006168     -0.124057     -0.039767
      1.42807      4.76297     17.37716        -0.019310      0.063624      0.038415
      2.36858      2.68031     17.45365         0.017267     -0.088261      0.055260
      5.40582      5.82073     17.86459         0.069150      0.122746      0.004617
      1.62353      7.57896     17.90159        -0.098111      0.064296     -0.102292
      4.35484      0.93135     18.78937        -0.089126     -0.021081      0.039016
     -0.03609      1.04429     18.97162         0.099057     -0.017094      0.029065
      5.41858      8.54683      8.04908        -0.045546     -0.001775     -0.100192
      1.24807      5.46016      8.49774         0.027729     -0.021918     -0.014047
      4.46070      2.29912      8.94086        -0.028932     -0.060170      0.049641
     -0.33392      8.20502     10.54518         0.013627     -0.027740     -0.057100
      2.68360      8.23590     10.12340         0.008810      0.039865     -0.064907
      1.92966      4.80748     11.58239         0.116937     -0.096962     -0.199222
      6.10554      1.53476     12.66616        -0.081220      0.067232     -0.021731
     -0.50685      7.04238     13.09386        -0.209999     -0.155680      0.342729
      2.79300      8.26537     13.35269         0.193334      0.094960     -0.280694
      3.96025      4.45104     13.80347         0.078905      0.000084     -0.046265
      1.46180      1.18098     14.88250        -0.021935      0.108573      0.195255
      2.72834      7.15975     15.95999         0.024345      0.006697      0.055882
     -0.43513      7.27416     16.33518        -0.024103     -0.063161      0.017819
      5.61594      3.69259     17.44134         0.042625     -0.156357     -0.049218
      1.97455      0.35562     17.81885        -0.038639      0.045372      0.023861
      3.38125      6.33782     18.49269        -0.008139     -0.014188      0.005534
 -----------------------------------------------------------------------------------
    total drift:                                0.019720     -0.033457      0.047290
```

For CO₂ alone:

```
  FREE ENERGIE OF THE ION-ELECTRON SYSTEM (eV)
  ---------------------------------------------------
  free  energy   TOTEN  =       -25.19075556 eV

  energy  without entropy=      -25.19075556  energy(sigma->0) =      -25.19075556
```

So E = −616.1108 − (−590.4264) − (−25.1908) = −0.494 eV, against PET-MAD's −0.590. The largest force on the molecule's atoms is 0.33 eV/Å.

## Result

| Molecule | PET-MAD (eV) | DFT at that geometry, where checked (eV) | Closest contacts (Å) |
| --- | --- | --- | --- |
| NH₃ | −1.43 | −1.43 | H–F 1.68, N–Ag 2.10 |
| H₂O | −0.97 | −0.96 | H–F 1.53, O–Ag 2.14 |
| CO | −0.97 or lower |  | C–Ag 2.00, O–F 2.91 |
| CO₂ | −0.59 | −0.49 | O–Ag 2.62, C–F 2.72 |
| H₂O, split | 1.05 |  | H–F 0.96, O–Ag 2.06 |

DFT differs from PET-MAD by 0.00, +0.01 and +0.10 eV. The largest in size, 0.10 eV, is taken as PET-MAD's error bar for the molecules that were checked.

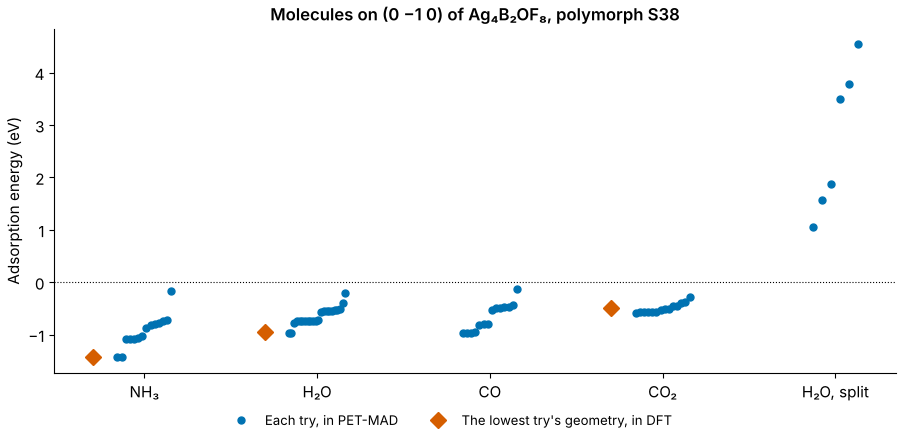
The adsorption energy at the end of each try that counts. Below zero the molecule is bound.

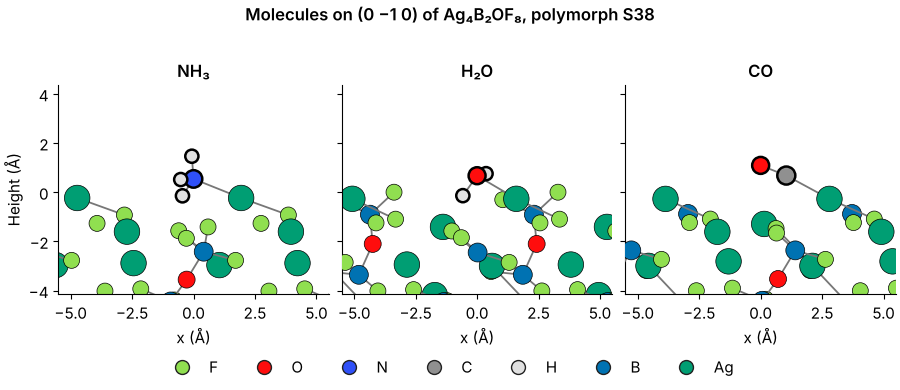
The geometries of the most strongly bound molecules in PET-MAD, seen along y, with a slice of the slab 7.2 Å deep. The molecule's atoms have heavy outlines and are drawn in front, and heights are from the face's outermost atom, which can lie outside the slice.

## Limits

These are static energies at 0 K for one molecule in each cell, with no zero-point energy or entropy. No barrier to splitting was calculated, and a search from random starts can miss the lowest site. Molecules with a spin, such as O₂, were left out, as PET-MAD has none. CO₂ was only started straight, and its lowest try stayed nearly so. Bent and bonded to the face, it might bind far more strongly. The lowest try of CO hadn't finished relaxing, so its energy is an upper bound in PET-MAD. Under H₂O, split, an atom of the face moves 2.2 Å.
